# Thermal conductivity of the lattice: ThMn3Re2, polymorph F1

ThMn3Re2 is treated as an alloy, with no charges.

The potential here is PET-OMat (pet-omat-s v1.0.0), an open one that learned PBE and covers these elements. It has no spin–orbit coupling, and no bar covers that. Th is given a mass of 232.04, and the heat and damage of radioactive decay are left out.

Phonons carry heat in two ways. Each mode travels as a particle until it is scattered, which gives κ = Σ c·v·v·τ/V from its heat capacity c, group velocity v and lifetime τ. Where branches lie closer together than their widths, heat also passes between them like a wave. That second part, the coherence, comes from the terms of the Green–Kubo formula that join two different branches at one wave vector, each weighted by a Lorentzian of their difference in frequency with the sum of their widths. It is negligible in simple crystals, but its share grows with temperature, and it can dominate in large or soft cells. Both need the modes' widths, and so the cubic part of the energy.

Polymorph F1's values are those of ordering F1-1 (C2/m, 36 atoms) alone. It stands for 100% of the weight at 300 K, which is its own and that of any other orderings that weren't calculated and are assigned to it. It is periodic, so disorder among the sites isn't included.

## Polymorph F1

The structure (36 atoms in the primitive cell) is at rest in the potential, and its harmonic constants come from a supercell of 360 atoms.

### How anharmonic it is

Six supercells were drawn at each temperature from the harmonic phonons' own distribution of displacements, with zero-point motion and without modes under 0.3 THz. The measure is the rms of the force that the harmonic constants miss, over the rms of the whole force. Perturbation theory is taken here to be rough where that passes 0.4.

| T (K) | All atoms | Mn | Re | Th |
| --- | --- | --- | --- | --- |
| 100 | 0.128 | 0.103 | 0.165 | 0.157 |
| 300 | 0.180 | 0.145 | 0.217 | 0.221 |
| 600 | 0.240 | 0.206 | 0.280 | 0.272 |

### Third-order force constants

Each atom of the primitive cell was moved by ±0.03 Å along each axis, together with each atom within 5.52 Å of it, in a supercell of 144 atoms. That took 63,792 supercells. From the force F on a third atom, Φ = −[F(+,+) − F(+,−) − F(−,+) + F(−,−)]/(4h²), where h is the step. The constants were kept for the 49,848 ordered sets of three atoms, the first in the primitive cell, that all lie within that range of one another. They should not depend on the order of the three, and averaging over the orders changed them by 5.59%. They should also sum to zero over any one atom, since moving the whole crystal costs nothing. The cut-off breaks that rule slightly, and restoring it changed them by 6.49%.

### Widths

A mode decays into two others, or merges with one, at a rate given by the golden rule, and its width is that rate over 2π. The sum runs over a mesh of 135 wave vectors, of which 68 are distinct, with tetrahedra for the conservation of energy. Natural isotopes add a width that doesn't depend on temperature. Widths here are full widths in THz, and a lifetime is τ = 1/(2π × width). These are the optical modes at Γ. The rule fails for a mode that is wider than its frequency, and overstates the isotopes' width in a flat branch.

| Mode | THz | Width at 100 K | 300 K | 600 K | From isotopes | Lifetime at 300 K (ps) |
| --- | --- | --- | --- | --- | --- | --- |
| 4 | 1.07 | 0.0088 | 0.0297 | 0.0601 | 0.0000 | 5.36 |
| 5 | 1.11 | 0.0032 | 0.0108 | 0.0219 | 0.0000 | 14.7 |
| 6 | 1.32 | 0.0032 | 0.0111 | 0.0226 | 0.0000 | 14.3 |
| 7 | 1.41 | 0.0055 | 0.0189 | 0.0385 | 0.0000 | 8.41 |
| 8 | 1.76 | 0.0063 | 0.0203 | 0.0408 | 0.0000 | 7.83 |
| 9 | 1.78 | 0.0056 | 0.0184 | 0.0371 | 0.0000 | 8.65 |
| 10 | 1.85 | 0.0131 | 0.0445 | 0.0902 | 0.0000 | 3.57 |
| 11 | 1.94 | 0.0079 | 0.0273 | 0.0553 | 0.0000 | 5.84 |
| 12 | 2.01 | 0.0055 | 0.0189 | 0.0383 | 0.0000 | 8.43 |
| 13 | 2.17 | 0.0095 | 0.0328 | 0.0666 | 0.0000 | 4.85 |
| 14 | 2.21 | 0.0150 | 0.0505 | 0.1023 | 0.0000 | 3.15 |
| 15 | 2.24 | 0.0123 | 0.0417 | 0.0844 | 0.0000 | 3.81 |
| 16 | 2.27 | 0.0040 | 0.0138 | 0.0280 | 0.0000 | 11.5 |
| 17 | 2.35 | 0.0211 | 0.0718 | 0.1456 | 0.0000 | 2.22 |
| 18 | 2.37 | 0.0047 | 0.0161 | 0.0326 | 0.0000 | 9.87 |
| 19 | 2.39 | 0.0418 | 0.1318 | 0.2650 | 0.0001 | 1.21 |
| 20 | 2.41 | 0.0165 | 0.0504 | 0.1009 | 0.0000 | 3.16 |
| 21 | 2.46 | 0.0107 | 0.0362 | 0.0734 | 0.0001 | 4.39 |
| 22 | 2.53 | 0.0339 | 0.1047 | 0.2101 | 0.0001 | 1.52 |
| 23 | 2.63 | 0.0048 | 0.0153 | 0.0308 | 0.0001 | 10.3 |
| 24 | 2.65 | 0.0218 | 0.0699 | 0.1408 | 0.0001 | 2.27 |
| 25 | 2.66 | 0.0149 | 0.0506 | 0.1026 | 0.0001 | 3.14 |
| 26 | 2.68 | 0.0178 | 0.0578 | 0.1166 | 0.0002 | 2.75 |
| 27 | 2.81 | 0.0093 | 0.0303 | 0.0613 | 0.0001 | 5.23 |
| 28 | 2.84 | 0.0142 | 0.0461 | 0.0929 | 0.0001 | 3.45 |
| 29 | 2.85 | 0.0085 | 0.0295 | 0.0599 | 0.0001 | 5.38 |
| 30 | 2.94 | 0.0046 | 0.0175 | 0.0360 | 0.0002 | 9.01 |
| 31 | 2.94 | 0.0144 | 0.0455 | 0.0916 | 0.0001 | 3.49 |
| 32 | 2.99 | 0.0043 | 0.0171 | 0.0354 | 0.0002 | 9.21 |
| 33 | 3.03 | 0.0288 | 0.0955 | 0.1932 | 0.0001 | 1.66 |
| 34 | 3.11 | 0.0071 | 0.0273 | 0.0562 | 0.0002 | 5.79 |
| 35 | 3.14 | 0.0367 | 0.1194 | 0.2411 | 0.0001 | 1.33 |
| 36 | 3.18 | 0.0080 | 0.0287 | 0.0586 | 0.0002 | 5.51 |
| 37 | 3.30 | 0.0245 | 0.0742 | 0.1487 | 0.0000 | 2.14 |
| 38 | 3.38 | 0.0037 | 0.0151 | 0.0313 | 0.0003 | 10.3 |
| 39 | 3.41 | 0.0089 | 0.0312 | 0.0636 | 0.0001 | 5.09 |
| 40 | 3.42 | 0.0241 | 0.0808 | 0.1637 | 0.0001 | 1.97 |
| 41 | 3.45 | 0.0064 | 0.0275 | 0.0573 | 0.0001 | 5.75 |
| 42 | 3.57 | 0.0100 | 0.0347 | 0.0707 | 0.0002 | 4.56 |
| 43 | 3.59 | 0.0095 | 0.0354 | 0.0726 | 0.0002 | 4.47 |
| 44 | 3.70 | 0.0123 | 0.0398 | 0.0804 | 0.0003 | 3.97 |
| 45 | 3.72 | 0.0097 | 0.0373 | 0.0769 | 0.0001 | 4.25 |
| 46 | 3.80 | 0.0137 | 0.0498 | 0.1021 | 0.0003 | 3.17 |
| 47 | 3.81 | 0.0140 | 0.0503 | 0.1029 | 0.0003 | 3.15 |
| 48 | 3.86 | 0.0175 | 0.0558 | 0.1125 | 0.0004 | 2.83 |
| 49 | 3.88 | 0.0085 | 0.0333 | 0.0688 | 0.0002 | 4.74 |
| 50 | 3.92 | 0.0101 | 0.0347 | 0.0707 | 0.0005 | 4.51 |
| 51 | 4.00 | 0.0862 | 0.2485 | 0.4953 | 0.0004 | 0.639 |
| 52 | 4.12 | 0.0166 | 0.0550 | 0.1115 | 0.0002 | 2.88 |
| 53 | 4.15 | 0.0664 | 0.1922 | 0.3833 | 0.0003 | 0.827 |
| 54 | 4.16 | 0.0091 | 0.0330 | 0.0675 | 0.0001 | 4.82 |
| 55 | 4.18 | 0.0082 | 0.0304 | 0.0624 | 0.0001 | 5.23 |
| 56 | 4.21 | 0.0261 | 0.0827 | 0.1668 | 0.0002 | 1.92 |
| 57 | 4.27 | 0.0106 | 0.0370 | 0.0755 | 0.0001 | 4.29 |
| 58 | 4.31 | 0.0373 | 0.1202 | 0.2430 | 0.0001 | 1.32 |
| 59 | 4.36 | 0.0162 | 0.0536 | 0.1088 | 0.0001 | 2.96 |
| 60 | 4.36 | 0.0110 | 0.0386 | 0.0789 | 0.0001 | 4.11 |
| 61 | 4.41 | 0.0078 | 0.0303 | 0.0625 | 0.0000 | 5.25 |
| 62 | 4.43 | 0.0092 | 0.0370 | 0.0765 | 0.0000 | 4.30 |
| 63 | 4.47 | 0.0245 | 0.0807 | 0.1635 | 0.0004 | 1.96 |
| 64 | 4.55 | 0.0158 | 0.0492 | 0.0992 | 0.0005 | 3.20 |
| 65 | 4.56 | 0.0089 | 0.0345 | 0.0711 | 0.0000 | 4.61 |
| 66 | 4.58 | 0.0101 | 0.0386 | 0.0796 | 0.0000 | 4.12 |
| 67 | 4.58 | 0.0134 | 0.0471 | 0.0962 | 0.0002 | 3.36 |
| 68 | 4.79 | 0.0479 | 0.1449 | 0.2906 | 0.0000 | 1.10 |
| 69 | 4.90 | 0.0262 | 0.0821 | 0.1653 | 0.0000 | 1.94 |
| 70 | 4.94 | 0.0243 | 0.0781 | 0.1577 | 0.0000 | 2.04 |
| 71 | 5.04 | 0.0370 | 0.1127 | 0.2263 | 0.0001 | 1.41 |
| 72 | 5.28 | 0.0296 | 0.0896 | 0.1799 | 0.0000 | 1.78 |
| 73 | 5.32 | 0.0106 | 0.0359 | 0.0729 | 0.0000 | 4.43 |
| 74 | 5.40 | 0.0125 | 0.0414 | 0.0840 | 0.0000 | 3.84 |
| 75 | 5.49 | 0.0528 | 0.1556 | 0.3111 | 0.0000 | 1.02 |
| 76 | 5.61 | 0.0244 | 0.0724 | 0.1449 | 0.0000 | 2.20 |
| 77 | 5.63 | 0.0235 | 0.0696 | 0.1392 | 0.0000 | 2.29 |
| 78 | 6.32 | 0.0391 | 0.1102 | 0.2193 | 0.0000 | 1.44 |
| 79 | 6.48 | 0.0212 | 0.0584 | 0.1158 | 0.0000 | 2.73 |
| 80 | 6.55 | 0.0181 | 0.0504 | 0.1002 | 0.0000 | 3.16 |
| 81 | 6.58 | 0.0128 | 0.0351 | 0.0697 | 0.0000 | 4.53 |
| 82 | 6.78 | 0.0322 | 0.0863 | 0.1706 | 0.0000 | 1.84 |
| 83 | 6.82 | 0.0482 | 0.1292 | 0.2554 | 0.0000 | 1.23 |
| 84 | 7.09 | 0.0312 | 0.0820 | 0.1617 | 0.0000 | 1.94 |
| 85 | 7.16 | 0.0195 | 0.0511 | 0.1007 | 0.0000 | 3.12 |
| 86 | 7.21 | 0.0343 | 0.0898 | 0.1771 | 0.0000 | 1.77 |
| 87 | 7.25 | 0.0209 | 0.0550 | 0.1086 | 0.0000 | 2.89 |
| 88 | 7.33 | 0.0224 | 0.0588 | 0.1160 | 0.0000 | 2.71 |
| 89 | 7.51 | 0.0221 | 0.0584 | 0.1154 | 0.0000 | 2.73 |
| 90 | 7.66 | 0.0277 | 0.0703 | 0.1381 | 0.0000 | 2.26 |
| 91 | 7.78 | 0.0397 | 0.0997 | 0.1956 | 0.0000 | 1.60 |
| 92 | 7.86 | 0.0403 | 0.1009 | 0.1978 | 0.0000 | 1.58 |
| 93 | 7.87 | 0.0341 | 0.0856 | 0.1679 | 0.0000 | 1.86 |
| 94 | 7.88 | 0.0271 | 0.0684 | 0.1343 | 0.0000 | 2.33 |
| 95 | 7.92 | 0.0395 | 0.0989 | 0.1939 | 0.0000 | 1.61 |
| 96 | 8.08 | 0.0623 | 0.1540 | 0.3015 | 0.0000 | 1.03 |
| 97 | 8.12 | 0.0285 | 0.0707 | 0.1385 | 0.0000 | 2.25 |
| 98 | 8.30 | 0.0443 | 0.1075 | 0.2100 | 0.0000 | 1.48 |
| 99 | 8.35 | 0.0311 | 0.0760 | 0.1485 | 0.0000 | 2.09 |
| 100 | 8.43 | 0.0293 | 0.0717 | 0.1401 | 0.0000 | 2.22 |
| 101 | 8.44 | 0.0320 | 0.0782 | 0.1528 | 0.0000 | 2.04 |
| 102 | 8.51 | 0.0284 | 0.0684 | 0.1335 | 0.0000 | 2.33 |
| 103 | 8.70 | 0.0241 | 0.0585 | 0.1144 | 0.0000 | 2.72 |
| 104 | 8.97 | 0.0233 | 0.0570 | 0.1114 | 0.0000 | 2.79 |
| 105 | 9.43 | 0.0263 | 0.0618 | 0.1200 | 0.0000 | 2.58 |
| 106 | 9.50 | 0.0231 | 0.0543 | 0.1056 | 0.0000 | 2.93 |
| 107 | 10.30 | 0.0314 | 0.0713 | 0.1378 | 0.0000 | 2.23 |
| 108 | 10.32 | 0.0317 | 0.0717 | 0.1384 | 0.0000 | 2.22 |

Over the whole mesh at 300 K, with the branches numbered by frequency and the means weighted by heat capacity:

| Branch | Mean THz | Heat capacity (kJ/(m³ K)) | Mean speed (km/s) | Mean width (THz) | Particle conductivity (mW/(m K)) |
| --- | --- | --- | --- | --- | --- |
| 1 | 0.94 | 23.9 | 0.854 | 0.0451 | 105.8 |
| 2 | 1.06 | 23.9 | 1.071 | 0.0406 | 203.7 |
| 3 | 1.27 | 23.9 | 0.875 | 0.0347 | 84.4 |
| 4 | 1.36 | 24.1 | 0.746 | 0.0320 | 58.6 |
| 5 | 1.46 | 24.1 | 0.694 | 0.0304 | 54.4 |
| 6 | 1.58 | 24.0 | 0.530 | 0.0318 | 19.8 |
| 7 | 1.66 | 24.0 | 0.618 | 0.0304 | 34.6 |
| 8 | 1.75 | 24.0 | 0.622 | 0.0327 | 28.3 |
| 9 | 1.84 | 24.0 | 0.526 | 0.0288 | 21.1 |
| 10 | 1.91 | 24.0 | 0.449 | 0.0313 | 13.9 |
| 11 | 1.99 | 24.0 | 0.501 | 0.0287 | 16.7 |
| 12 | 2.04 | 24.0 | 0.333 | 0.0312 | 6.9 |
| 13 | 2.10 | 24.0 | 0.391 | 0.0295 | 11.9 |
| 14 | 2.16 | 23.9 | 0.423 | 0.0307 | 9.7 |
| 15 | 2.24 | 23.9 | 0.399 | 0.0323 | 10.2 |
| 16 | 2.30 | 23.9 | 0.446 | 0.0320 | 12.9 |
| 17 | 2.37 | 23.9 | 0.443 | 0.0428 | 8.9 |
| 18 | 2.42 | 23.9 | 0.391 | 0.0429 | 7.9 |
| 19 | 2.48 | 23.9 | 0.406 | 0.0504 | 5.7 |
| 20 | 2.54 | 23.8 | 0.423 | 0.0440 | 7.9 |
| 21 | 2.59 | 23.8 | 0.414 | 0.0488 | 7.4 |
| 22 | 2.64 | 23.8 | 0.334 | 0.0467 | 5.5 |
| 23 | 2.67 | 23.8 | 0.316 | 0.0410 | 3.9 |
| 24 | 2.71 | 23.8 | 0.322 | 0.0434 | 4.4 |
| 25 | 2.74 | 23.8 | 0.275 | 0.0471 | 3.2 |
| 26 | 2.78 | 23.8 | 0.284 | 0.0433 | 3.2 |
| 27 | 2.83 | 23.8 | 0.241 | 0.0453 | 2.3 |
| 28 | 2.87 | 23.8 | 0.303 | 0.0522 | 3.0 |
| 29 | 2.92 | 23.7 | 0.345 | 0.0476 | 5.2 |
| 30 | 2.98 | 23.7 | 0.324 | 0.0464 | 4.2 |
| 31 | 3.03 | 23.7 | 0.299 | 0.0377 | 3.8 |
| 32 | 3.07 | 23.7 | 0.250 | 0.0462 | 2.2 |
| 33 | 3.13 | 23.7 | 0.288 | 0.0471 | 3.1 |
| 34 | 3.19 | 23.7 | 0.273 | 0.0472 | 3.0 |
| 35 | 3.24 | 23.6 | 0.290 | 0.0384 | 4.5 |
| 36 | 3.29 | 23.6 | 0.277 | 0.0388 | 3.9 |
| 37 | 3.34 | 23.6 | 0.289 | 0.0419 | 3.8 |
| 38 | 3.38 | 23.6 | 0.268 | 0.0411 | 2.8 |
| 39 | 3.43 | 23.6 | 0.307 | 0.0386 | 4.5 |
| 40 | 3.51 | 23.6 | 0.290 | 0.0361 | 4.0 |
| 41 | 3.55 | 23.5 | 0.261 | 0.0324 | 3.3 |
| 42 | 3.60 | 23.5 | 0.266 | 0.0344 | 3.6 |
| 43 | 3.66 | 23.5 | 0.300 | 0.0323 | 4.5 |
| 44 | 3.71 | 23.5 | 0.227 | 0.0397 | 2.2 |
| 45 | 3.76 | 23.5 | 0.161 | 0.0370 | 1.1 |
| 46 | 3.81 | 23.4 | 0.246 | 0.0456 | 1.9 |
| 47 | 3.85 | 23.4 | 0.226 | 0.0454 | 1.8 |
| 48 | 3.90 | 23.4 | 0.163 | 0.0413 | 1.0 |
| 49 | 3.98 | 23.4 | 0.271 | 0.0763 | 2.0 |
| 50 | 4.04 | 23.4 | 0.201 | 0.1030 | 0.9 |
| 51 | 4.09 | 23.3 | 0.192 | 0.0861 | 1.1 |
| 52 | 4.14 | 23.3 | 0.220 | 0.0777 | 1.3 |
| 53 | 4.18 | 23.3 | 0.250 | 0.0871 | 1.6 |
| 54 | 4.23 | 23.3 | 0.358 | 0.0784 | 3.0 |
| 55 | 4.29 | 23.2 | 0.284 | 0.0650 | 2.0 |
| 56 | 4.35 | 23.2 | 0.377 | 0.0720 | 3.3 |
| 57 | 4.40 | 23.2 | 0.408 | 0.0766 | 4.3 |
| 58 | 4.45 | 23.2 | 0.308 | 0.0908 | 2.2 |
| 59 | 4.51 | 23.2 | 0.338 | 0.0826 | 2.4 |
| 60 | 4.54 | 23.1 | 0.327 | 0.0565 | 3.2 |
| 61 | 4.60 | 23.1 | 0.345 | 0.0593 | 5.5 |
| 62 | 4.66 | 23.1 | 0.432 | 0.0535 | 7.5 |
| 63 | 4.70 | 23.1 | 0.284 | 0.0541 | 4.1 |
| 64 | 4.77 | 23.0 | 0.426 | 0.0781 | 5.2 |
| 65 | 4.87 | 23.0 | 0.676 | 0.0621 | 12.0 |
| 66 | 4.93 | 23.0 | 0.667 | 0.0705 | 11.9 |
| 67 | 5.01 | 22.9 | 0.756 | 0.0766 | 20.1 |
| 68 | 5.09 | 22.9 | 0.617 | 0.0782 | 12.1 |
| 69 | 5.15 | 22.9 | 0.630 | 0.0701 | 15.9 |
| 70 | 5.22 | 22.8 | 0.620 | 0.0775 | 10.2 |
| 71 | 5.32 | 22.8 | 0.636 | 0.0661 | 11.7 |
| 72 | 5.42 | 22.7 | 0.375 | 0.0640 | 4.3 |
| 73 | 5.49 | 22.7 | 0.553 | 0.0679 | 10.8 |
| 74 | 5.68 | 22.6 | 0.500 | 0.0598 | 11.2 |
| 75 | 5.80 | 22.5 | 1.058 | 0.0717 | 44.7 |
| 76 | 5.91 | 22.4 | 1.175 | 0.0668 | 52.1 |
| 77 | 6.01 | 22.4 | 0.961 | 0.0661 | 29.3 |
| 78 | 6.28 | 22.2 | 1.251 | 0.0780 | 48.3 |
| 79 | 6.40 | 22.2 | 1.217 | 0.0688 | 57.8 |
| 80 | 6.55 | 22.1 | 0.668 | 0.0666 | 12.0 |
| 81 | 6.62 | 22.0 | 0.630 | 0.0701 | 14.7 |
| 82 | 6.70 | 22.0 | 0.757 | 0.0675 | 18.1 |
| 83 | 6.77 | 21.9 | 0.865 | 0.0687 | 30.3 |
| 84 | 6.87 | 21.9 | 0.745 | 0.0792 | 17.6 |
| 85 | 6.94 | 21.8 | 0.988 | 0.0796 | 27.0 |
| 86 | 7.08 | 21.8 | 0.568 | 0.0749 | 7.7 |
| 87 | 7.16 | 21.7 | 0.616 | 0.0739 | 9.0 |
| 88 | 7.28 | 21.6 | 0.805 | 0.0798 | 22.1 |
| 89 | 7.39 | 21.5 | 0.828 | 0.0807 | 26.4 |
| 90 | 7.47 | 21.5 | 0.840 | 0.0863 | 15.2 |
| 91 | 7.60 | 21.4 | 0.933 | 0.0918 | 17.8 |
| 92 | 7.72 | 21.3 | 0.613 | 0.0957 | 7.4 |
| 93 | 7.85 | 21.2 | 0.451 | 0.1184 | 4.4 |
| 94 | 8.04 | 21.1 | 0.406 | 0.1053 | 4.1 |
| 95 | 8.16 | 21.0 | 0.825 | 0.0781 | 14.8 |
| 96 | 8.22 | 21.0 | 0.579 | 0.0843 | 9.3 |
| 97 | 8.31 | 20.9 | 0.443 | 0.0764 | 3.7 |
| 98 | 8.40 | 20.8 | 0.484 | 0.0790 | 5.3 |
| 99 | 8.45 | 20.8 | 0.482 | 0.0761 | 4.6 |
| 100 | 8.52 | 20.8 | 0.296 | 0.0806 | 1.6 |
| 101 | 8.61 | 20.7 | 0.555 | 0.0766 | 5.2 |
| 102 | 8.74 | 20.6 | 0.590 | 0.0729 | 7.1 |
| 103 | 8.95 | 20.4 | 0.848 | 0.0713 | 16.2 |
| 104 | 9.17 | 20.3 | 1.169 | 0.0644 | 28.0 |
| 105 | 9.78 | 19.8 | 0.817 | 0.0565 | 15.9 |
| 106 | 9.91 | 19.7 | 0.810 | 0.0625 | 12.8 |
| 107 | 10.42 | 19.3 | 0.812 | 0.0673 | 13.8 |
| 108 | 10.50 | 19.2 | 0.821 | 0.0667 | 14.3 |

The heat capacity comes to 2.46 MJ/(m³ K), and the last column to 1.61 W/(m K). The mean mode moves at 0.51 km/s and has a width of 0.058 THz, against a mean spacing between branches of 10.70/108 = 0.099 THz. Weighted by the particle conductivity, the median speed is 1.59 km/s, the median lifetime 4.0 ps and the median mean free path 6.1 nm.

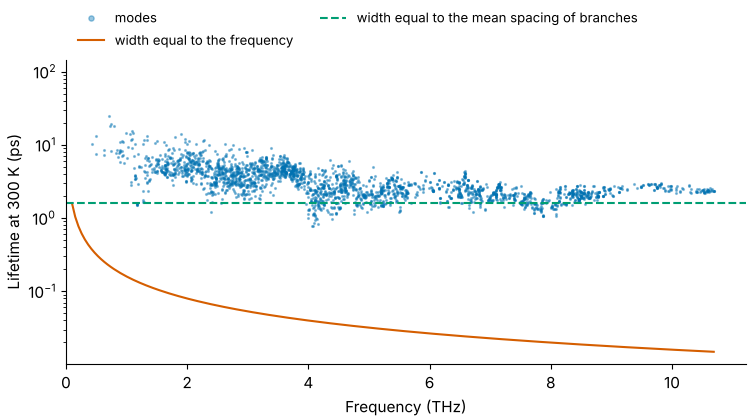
The lifetimes at 300 K of 2,500 modes of F1, picked at random from the mesh's distinct wave vectors. Modes below the dashed line overlap their neighbours, as do some above it where branches crowd. Below the solid line a mode would hardly oscillate, and none of those drawn lies there.

### The conductivity

Conductivities are in W/(m K). x, y and z are the Cartesian axes in which the conventional cell's unit vectors are a = (1.000, 0.000, −0.006), b = (0.000, 1.000, 0.000), c = (−0.269, 0.000, 0.963).

| T (K) | xx | yy | zz | yz | xz | xy | Mean as particles | Mean between branches | Mean in total | Width ÷ frequency, capped at 100%, mean by heat capacity |
| --- | --- | --- | --- | --- | --- | --- | --- | --- | --- | --- |
| 50 | 4.750 | 8.879 | 7.538 | 0.166 | −0.729 | −0.102 | 7.008 | 0.048 | 7.056 | 0.2% |
| 100 | 2.183 | 5.498 | 4.361 | 0.062 | −0.638 | −0.043 | 3.846 | 0.168 | 4.014 | 0.5% |
| 150 | 1.507 | 4.439 | 3.440 | 0.038 | −0.577 | −0.027 | 2.874 | 0.254 | 3.129 | 0.7% |
| 200 | 1.190 | 3.734 | 2.872 | 0.027 | −0.506 | −0.019 | 2.290 | 0.309 | 2.599 | 1.0% |
| 300 | 0.884 | 2.853 | 2.198 | 0.017 | −0.400 | −0.012 | 1.609 | 0.370 | 1.978 | 1.4% |
| 400 | 0.738 | 2.342 | 1.821 | 0.012 | −0.333 | −0.008 | 1.232 | 0.402 | 1.633 | 1.9% |
| 500 | 0.653 | 2.013 | 1.583 | 0.009 | −0.289 | −0.006 | 0.995 | 0.421 | 1.416 | 2.4% |
| 600 | 0.598 | 1.785 | 1.420 | 0.007 | −0.257 | −0.005 | 0.834 | 0.434 | 1.268 | 2.8% |
| 750 | 0.546 | 1.548 | 1.252 | 0.006 | −0.223 | −0.004 | 0.670 | 0.445 | 1.115 | 3.6% |
| 900 | 0.513 | 1.385 | 1.137 | 0.005 | −0.198 | −0.003 | 0.560 | 0.452 | 1.012 | 4.3% |

At 300 K the principal values are 0.772, 2.31 and 2.85, and the terms between branches give 19% of the mean. From 300 to 600 K the mean goes as T to the power −0.64, where particles with a classical heat capacity would give −1. The value at 50 K hangs on few modes, and is the least sure.

With the heat capacity C, the mean conductivity gives the diffusivity κ/C, which sets how fast a change of temperature spreads, and the effusivity √(κC), which sets how much heat a surface takes up.

| T (K) | κ (W/(m K)) | C (MJ/(m³ K)) | Diffusivity (mm²/s) | Effusivity (W √s/(m² K)) |
| --- | --- | --- | --- | --- |
| 100 | 4.01 | 1.72 | 2.33 | 2630 |
| 300 | 1.98 | 2.46 | 0.803 | 2210 |
| 600 | 1.27 | 2.57 | 0.493 | 1810 |

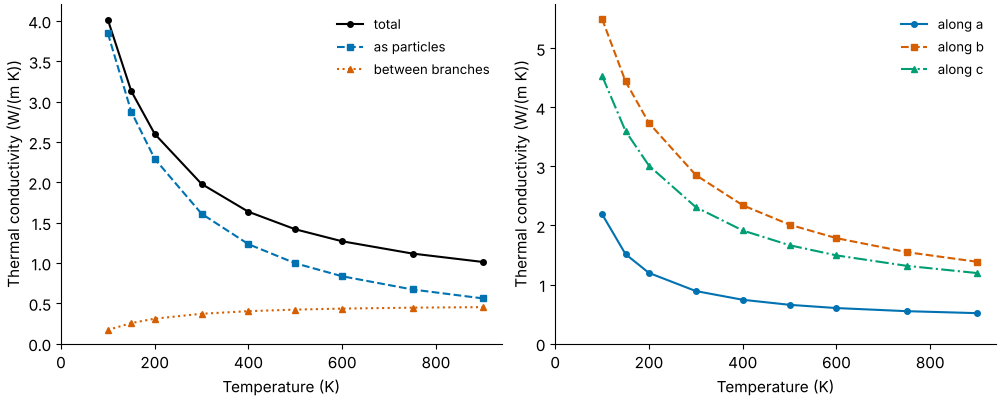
The lattice's thermal conductivity of F1, from the first run (on a mesh, with Lorentzian lines), as the mean over directions with its two parts (left), and in total along the conventional cell's axes (right).

### Which phonons carry it

| Frequency (THz) | Particle conductivity at 300 K (mW/(m K)) |
| --- | --- |
| 0.00 to 0.53 | 56.8 |
| 0.53 to 1.07 | 287.0 |
| 1.07 to 1.60 | 196.2 |
| 1.60 to 2.14 | 123.3 |
| 2.14 to 2.67 | 74.7 |
| 2.67 to 3.21 | 39.4 |
| 3.21 to 3.74 | 37.2 |
| 3.74 to 4.28 | 16.3 |
| 4.28 to 4.81 | 52.8 |
| 4.81 to 5.35 | 72.9 |
| 5.35 to 5.88 | 83.4 |
| 5.88 to 6.41 | 181.8 |
| 6.41 to 6.95 | 91.3 |
| 6.95 to 7.48 | 103.6 |
| 7.48 to 8.02 | 38.5 |
| 8.02 to 8.55 | 40.8 |
| 8.55 to 9.09 | 26.5 |
| 9.09 to 9.62 | 31.7 |
| 9.62 to 10.16 | 35.5 |
| 10.16 to 10.69 | 19.2 |

| Mean free path up to (nm) | Share of the particle conductivity |
| --- | --- |
| 0.48 | 0.4% |
| 0.96 | 2.8% |
| 1.9 | 12.5% |
| 3.9 | 32.8% |
| 7.7 | 58.5% |
| 15 | 74.5% |
| 31 | 85.8% |
| 62 | 95.0% |

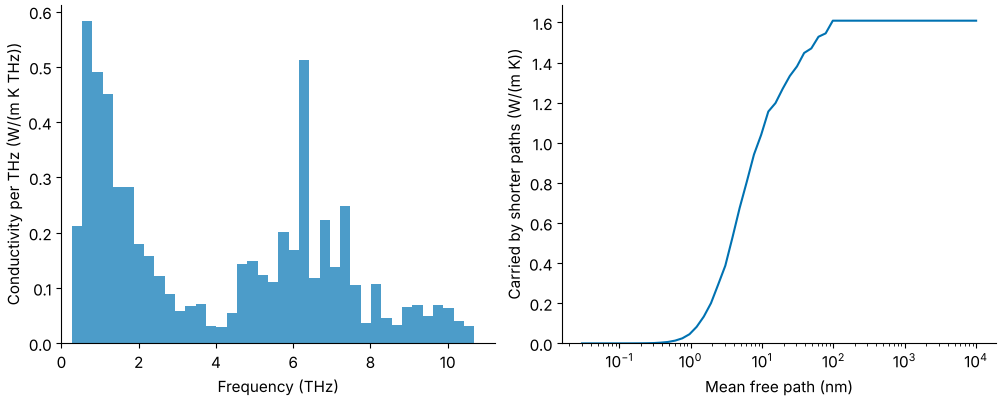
Which phonons of F1 carry the particle part of the conductivity at 300 K, by frequency (left) and accumulated over mean free path (right). Half of it comes from under 3.6 THz, and half from paths shorter than 6.1 nm.

Walls a distance L apart add a rate of about v/L to each mode. This is the mean conductivity with them, taking the terms between branches as unchanged, beside that of an isotopically pure crystal.

| T (K) | Large crystal | L = 10 nm | L = 30 nm | L = 100 nm | L = 1,000 nm | No isotopes |
| --- | --- | --- | --- | --- | --- | --- |
| 100 | 4.01 | 1.34 | 2.09 | 2.90 | 3.80 | 4.02 |
| 300 | 1.98 | 1.29 | 1.59 | 1.81 | 1.96 | 1.98 |
| 600 | 1.27 | 1.02 | 1.14 | 1.22 | 1.26 | 1.27 |

### Convergence

At 300 K, as means over directions in W/(m K):

| Run | Wave vectors | Range of the constants (Å) | As particles | Between branches | Total |
| --- | --- | --- | --- | --- | --- |
| Main | 135 | 5.52 | 1.609 | 0.370 | 1.978 |
| Coarser mesh | 56 | 5.52 | 1.398 | 0.396 | 1.794 |
| Coarser mesh and shorter range | 56 | 4.53 | 1.672 | 0.382 | 2.054 |

The runs' differences give an error bar on the mean at 300 K. Where the finer mesh gives more, what a mesh misses is taken to go as its spacing.

| Source | Arithmetic | Change (W/(m K)) |
| --- | --- | --- |
| Mesh, carried on to an endless one | (1.978 − 1.794)/(∛(135/56) − 1) | 0.540 |
| Range of the constants | 2.054 − 1.794 | 0.260 |

The root of the sum of their squares is 0.599 W/(m K).

A finite mesh misses the longest sound waves, and relaxation times treat collisions that keep the crystal momentum as if they resisted the flow. Both tend to make the value too low, and leaving out four-phonon scattering and defects makes it too high.

## The polymorph's values

At 300 K the mean is 2.0 ± 0.6 W/(m K). That bar is the mean's alone, and covers the mesh and the range of the third-order constants, but those constants weren't tested against DFT for F1. It doesn't cover the harmonic supercell's size, four-phonon scattering, the shift of frequencies with temperature or defects, which may matter more.

At 300 K F1 conducts 0.889, 2.85 and 2.31 W/(m K) along its conventional axes a, b and c. Half of its particle part comes from mean free paths under 6.1 nm, and grains of 30 nm would bring the mean down to 1.59 W/(m K).

This is the lattice's part alone. If it is a metal, as in the DFT that relaxed it, the electrons carry heat too and scatter the phonons, and both are left out. As relaxed in the potential, F1 has only the symmetry P1 within the tolerance used, so tensors' entries that DFT's C2/m forbids, and small differences between its equal sites, shouldn't be trusted. This potential isn't exactly invariant under rotation, so that need not be a real distortion. The potential has no spins, so magnetic order, its heat capacity and its coupling to the lattice are left out. The values are for a perfect crystal, and assume that the phase survives at each temperature.




Further known sources of error: the mesh of k-points or wave vectors.